# The electronic properties of each polymorph of Sc2Ti3Si3H30

The nominal charges in Sc2Ti3Si3H30 are Sc +3, Ti +4, Si +4 and H -1. A search with a learned interatomic potential found its low states, of which a few were chosen to stand for the rest. The states were relaxed in DFT (VASP 6.6.1, r²SCAN+rVV10, PAW, a cutoff of 600 eV, no spin-orbit coupling and no U), keeping their symmetry. They were picked by the potential's energies, as the lowest states of the close polymorphs and of some unlike ones, with samples of the orderings, so some low states are left out. The relaxations used a coarser k-mesh than the final energies and bands. A structure is given by its space group, its conventional cell in Å and degrees, and one atom of each site, with its Wyckoff position and fractional coordinates. Wave vectors and meshes refer to the primitive cell that was calculated, which isn't always the one printed. An atom's neighbours are those within 1.2 times the distance of its nearest, with each distance scaled by the two atoms' covalent radii, and any within the sum of those radii.

The polymorphs in DFT, with the static energy of the lowest state calculated for each, in meV per atom above the lowest of all and then against the competing mixture:
F1: 0.0, +75.1
F2: +0.4, +75.5
S51: +6.3, +81.3
S31: +11.6, +86.7
S23: +11.8, +86.9
S34: +12.0, +87.1
S27: +13.8, +88.9
S28: +14.0, +89.0
S43: +14.7, +89.8
F3: +15.8, +90.9
S52: +16.1, +91.2
S50: +19.6, +94.7
S172: +22.4, +97.5
S147: +22.5, +97.6
S170: +28.7, +103.8
Of the potential's leading polymorphs, S89, S59 and S975 have no DFT result.
In static DFT Sc2Ti3Si3H30 lies 75.1 meV/atom above TiSi2, TiH2, ScH3 and H2, which are DFT's lowest mixture of the solids that the potential put in a mixture at any temperature. With the potential's free energies shifted by DFT, the lowest polymorph with DFT and its free energy above the products in meV per atom are S31 at +113.8 at 100 K, S52 at +164.0 at 300 K, S52 at +202.0 at 450 K, S52 at +238.6 at 600 K and S172 at +313.9 at 900 K. On that basis, at 100 K Sc2Ti3Si3H30 is unstable, and would split into ScH3, TiSi and H2 gas; at 300, 450 and 600 K it is unstable, and would split into ScH2, TiSi and H2 gas; at 900 K it is unstable, and would split into Sc2Ti3Si4, ScH2, Ti5Si3H and H2 gas.

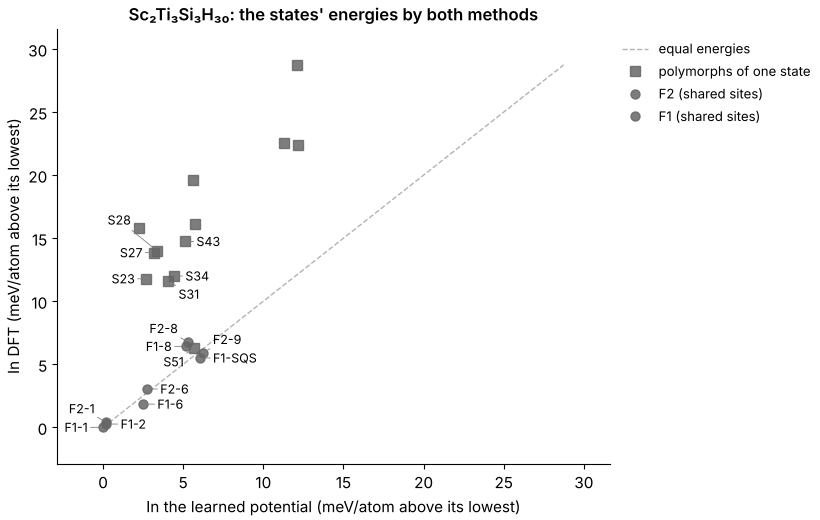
The static energies of the 22 states relaxed in r²SCAN+rVV10 against the learned potential's, by polymorph. Both put F1-1 lowest. After a common shift the two differ by 5.7 meV/atom, as a root mean square.

## Each polymorph's properties

Each polymorph has its own properties, averaged over its own orderings and no others. An ordering's share is the potential's, for all the orderings that it stands for, times the Boltzmann factor of what DFT changes in the energy of its cell. Where one ordering's DFT energy is rough, its polymorph keeps the potential's shares, and DFT moves no weight. An error of 1 meV per atom in a large cell is several kT, so DFT's shares can fall on one ordering by chance, and the average under the potential's own shares follows in brackets. The spread is that over the orderings. The polymorphs' properties are for static structures, with no thermal expansion and no shift of the gap by vibrations.

Polymorph F1 at 100 K: F1-1 64%, F1-2 36%. That is 1.9 effective orderings, and DFT moved 6.3% of the weight.
volume: 9.96 Å³/atom, spread 0.00 (9.96)
share that is metallic: 1.00, spread 0.03 (1.00)
r²SCAN+rVV10 gap: 0.000 eV, spread 0.001 (0.000)
r²SCAN+rVV10 direct gap: 0.089 eV, over 0.1% of the weight
density of states at the Fermi level: 0.108 per eV and atom
mean inverse hole mass: 2.02 per electron mass, over 0.1% of the weight
mean inverse electron mass: 0.28 per electron mass, over 0.1% of the weight

Polymorph F2 at 100 K: F2-1 100%. That is 1.0 effective orderings, and the weights are the potential's.
volume: 10.13 Å³/atom, spread 0.00 (10.13)
share that is metallic: 1.00
r²SCAN+rVV10 gap: 0.000 eV
r²SCAN+rVV10 direct gap: 0.126 eV, for under 0.05% of the weight
gap in the hybrid: 0.180 eV, for under 0.05% of the weight
density of states at the Fermi level: 0.108 per eV and atom
mean inverse hole mass: -1.02 per electron mass, for under 0.05% of the weight (negative, so the band's curvature isn't resolved)
mean inverse electron mass: 3.10 per electron mass, for under 0.05% of the weight

Polymorph F2 at 200 K: F2-1 100%. That is 1.0 effective orderings, and DFT moved 0.1% of the weight.
volume: 10.13 Å³/atom, spread 0.01 (10.13)
share that is metallic: 1.00, spread 0.00 (1.00)
r²SCAN+rVV10 gap: 0.000 eV, spread 0.000 (0.000)
r²SCAN+rVV10 direct gap: 0.126 eV, for under 0.05% of the weight
gap in the hybrid: 0.180 eV, for under 0.05% of the weight
density of states at the Fermi level: 0.108 per eV and atom, spread 0.000 (0.108)
mean inverse hole mass: -1.02 per electron mass, for under 0.05% of the weight (negative, so the band's curvature isn't resolved)
mean inverse electron mass: 3.10 per electron mass, for under 0.05% of the weight

Polymorph F2 at 300 K: F2-1 97%, F2-6 2.6%. That is 1.1 effective orderings, and DFT moved 0.2% of the weight.
volume: 10.13 Å³/atom, spread 0.02 (10.13)
share that is metallic: 1.00, spread 0.01 (1.00)
r²SCAN+rVV10 gap: 0.000 eV, spread 0.002 (0.000)
r²SCAN+rVV10 direct gap: 0.126 eV, for under 0.05% of the weight
gap in the hybrid: 0.180 eV, for under 0.05% of the weight
density of states at the Fermi level: 0.108 per eV and atom, spread 0.001 (0.108)
mean inverse hole mass: -1.02 per electron mass, for under 0.05% of the weight (negative, so the band's curvature isn't resolved)
mean inverse electron mass: 3.10 per electron mass, for under 0.05% of the weight

Polymorph F2 at 450 K: F2-1 91%, F2-6 8.3%. That is 1.2 effective orderings, and DFT moved 0.7% of the weight.
volume: 10.12 Å³/atom, spread 0.04 (10.12)
share that is metallic: 1.00, spread 0.05 (1.00)
r²SCAN+rVV10 gap: 0.000 eV, spread 0.006 (0.000)
r²SCAN+rVV10 direct gap: 0.126 eV, over 0.3% of the weight
gap in the hybrid: 0.180 eV, over 0.3% of the weight
density of states at the Fermi level: 0.108 per eV and atom, spread 0.001 (0.108)
mean inverse hole mass: -1.02 per electron mass, over 0.3% of the weight (negative, so the band's curvature isn't resolved)
mean inverse electron mass: 3.10 per electron mass, over 0.3% of the weight

Polymorph F2 at 600 K: F2-1 84%, F2-6 14%, F2-9 1.1%. That is 1.4 effective orderings, and DFT moved 1.2% of the weight.
volume: 10.11 Å³/atom, spread 0.05 (10.11)
share that is metallic: 0.99, spread 0.10 (0.99)
r²SCAN+rVV10 gap: 0.001 eV, spread 0.012 (0.001)
r²SCAN+rVV10 direct gap: 0.126 eV, over 1.1% of the weight
gap in the hybrid: 0.180 eV, over 1.1% of the weight
density of states at the Fermi level: 0.107 per eV and atom, spread 0.002 (0.108)
mean inverse hole mass: -1.02 per electron mass, over 1.1% of the weight (negative, so the band's curvature isn't resolved)
mean inverse electron mass: 3.10 per electron mass, over 1.1% of the weight

Polymorph F2 at 750 K: F2-1 78%, F2-6 18%, F2-9 2.2%, F2-8 1.3%. That is 1.6 effective orderings, and DFT moved 1.7% of the weight.
volume: 10.10 Å³/atom, spread 0.05 (10.10)
share that is metallic: 0.98, spread 0.15 (0.98)
r²SCAN+rVV10 gap: 0.003 eV, spread 0.017 (0.002)
r²SCAN+rVV10 direct gap: 0.126 eV, over 2.2% of the weight
gap in the hybrid: 0.180 eV, over 2.2% of the weight
density of states at the Fermi level: 0.107 per eV and atom, spread 0.003 (0.108)
mean inverse hole mass: -1.02 per electron mass, over 2.2% of the weight (negative, so the band's curvature isn't resolved)
mean inverse electron mass: 3.10 per electron mass, over 2.2% of the weight

Polymorph F2 at 900 K: F2-1 73%, F2-6 22%, F2-9 3.4%, F2-8 2.2%. That is 1.7 effective orderings, and DFT moved 2.0% of the weight.
volume: 10.10 Å³/atom, spread 0.06 (10.09)
share that is metallic: 0.97, spread 0.18 (0.97)
r²SCAN+rVV10 gap: 0.004 eV, spread 0.021 (0.003)
r²SCAN+rVV10 direct gap: 0.126 eV, over 3.4% of the weight
gap in the hybrid: 0.180 eV, over 3.4% of the weight
density of states at the Fermi level: 0.108 per eV and atom, spread 0.003 (0.108)
mean inverse hole mass: -1.02 per electron mass, over 3.4% of the weight (negative, so the band's curvature isn't resolved)
mean inverse electron mass: 3.10 per electron mass, over 3.4% of the weight

Polymorph F2 at 1050 K: F2-1 68%, F2-6 24%, F2-9 4.7%, F2-8 3.2%. That is 1.9 effective orderings, and DFT moved 2.2% of the weight.
volume: 10.09 Å³/atom, spread 0.06 (10.09)
share that is metallic: 0.95, spread 0.21 (0.96)
r²SCAN+rVV10 gap: 0.005 eV, spread 0.025 (0.004)
r²SCAN+rVV10 direct gap: 0.126 eV, over 4.7% of the weight
gap in the hybrid: 0.180 eV, over 4.7% of the weight
density of states at the Fermi level: 0.108 per eV and atom, spread 0.004 (0.108)
mean inverse hole mass: -1.02 per electron mass, over 4.7% of the weight (negative, so the band's curvature isn't resolved)
mean inverse electron mass: 3.10 per electron mass, over 4.7% of the weight

Polymorph F2 at 1200 K: F2-1 64%, F2-6 26%, F2-9 5.8%, F2-8 4.3%. That is 2.1 effective orderings, and DFT moved 2.4% of the weight.
volume: 10.08 Å³/atom, spread 0.06 (10.08)
share that is metallic: 0.94, spread 0.23 (0.95)
r²SCAN+rVV10 gap: 0.007 eV, spread 0.027 (0.005)
r²SCAN+rVV10 direct gap: 0.126 eV, over 5.8% of the weight
gap in the hybrid: 0.180 eV, over 5.8% of the weight
density of states at the Fermi level: 0.108 per eV and atom, spread 0.004 (0.108), over 94% of the weight
mean inverse hole mass: -1.02 per electron mass, over 5.8% of the weight (negative, so the band's curvature isn't resolved)
mean inverse electron mass: 3.10 per electron mass, over 5.8% of the weight

Polymorph F2 at 1500 K: F2-1 58%, F2-6 28%, F2-9 7.9%, F2-8 6.1%. That is 2.4 effective orderings, and DFT moved 2.6% of the weight.
volume: 10.07 Å³/atom, spread 0.07 (10.07)
share that is metallic: 0.92, spread 0.27 (0.93)
r²SCAN+rVV10 gap: 0.009 eV, spread 0.031 (0.008)
r²SCAN+rVV10 direct gap: 0.126 eV, over 7.9% of the weight
gap in the hybrid: 0.180 eV, over 7.9% of the weight
density of states at the Fermi level: 0.108 per eV and atom, spread 0.005 (0.109), over 92% of the weight
mean inverse hole mass: -1.02 per electron mass, over 7.9% of the weight (negative, so the band's curvature isn't resolved)
mean inverse electron mass: 3.10 per electron mass, over 7.9% of the weight

Polymorph F2 at 1800 K: F2-1 54%, F2-6 29%, F2-9 9.5%, F2-8 7.7%. That is 2.6 effective orderings, and DFT moved 2.6% of the weight.
volume: 10.07 Å³/atom, spread 0.07 (10.07)
share that is metallic: 0.91, spread 0.29 (0.92)
r²SCAN+rVV10 gap: 0.011 eV, spread 0.034 (0.009)
r²SCAN+rVV10 direct gap: 0.126 eV, over 9.5% of the weight
gap in the hybrid: 0.180 eV, over 9.5% of the weight
density of states at the Fermi level: 0.108 per eV and atom, spread 0.006 (0.109), over 91% of the weight
mean inverse hole mass: -1.02 per electron mass, over 9.5% of the weight (negative, so the band's curvature isn't resolved)
mean inverse electron mass: 3.10 per electron mass, over 9.5% of the weight

Polymorph S51, which is taken as one ordered structure:
volume: 10.09 Å³/atom
share that is metallic: 1.00
r²SCAN+rVV10 gap: 0.000 eV
density of states at the Fermi level: 0.110 per eV and atom

Polymorph S31, which is taken as one ordered structure:
volume: 10.71 Å³/atom
share that is metallic: 1.00
r²SCAN+rVV10 gap: 0.000 eV
density of states at the Fermi level: 0.131 per eV and atom

Polymorph S23, which is taken as one ordered structure:
volume: 10.71 Å³/atom
share that is metallic: 1.00
r²SCAN+rVV10 gap: 0.000 eV
density of states at the Fermi level: 0.069 per eV and atom

Polymorph S34, which is taken as one ordered structure:
volume: 10.74 Å³/atom
share that is metallic: 1.00
r²SCAN+rVV10 gap: 0.000 eV
density of states at the Fermi level: 0.107 per eV and atom

Polymorph S27, which is taken as one ordered structure:
volume: 11.32 Å³/atom
share that is metallic: 1.00
r²SCAN+rVV10 gap: 0.000 eV
density of states at the Fermi level: 0.139 per eV and atom

Polymorph S28, which is taken as one ordered structure:
volume: 11.32 Å³/atom
share that is metallic: 1.00
r²SCAN+rVV10 gap: 0.000 eV
density of states at the Fermi level: 0.132 per eV and atom

Polymorph S43, which is taken as one ordered structure:
volume: 11.45 Å³/atom
share that is metallic: 1.00
r²SCAN+rVV10 gap: 0.000 eV
density of states at the Fermi level: 0.094 per eV and atom

Polymorph F3, from its one ordering with a weight in DFT, F3-1:
volume: 11.26 Å³/atom
share that is metallic: 1.00
r²SCAN+rVV10 gap: 0.000 eV
density of states at the Fermi level: 0.130 per eV and atom

Polymorph S52, which is taken as one ordered structure:
volume: 11.77 Å³/atom
share that is metallic: 1.00
r²SCAN+rVV10 gap: 0.000 eV
density of states at the Fermi level: 0.106 per eV and atom

Polymorph S50, which is taken as one ordered structure:
volume: 11.29 Å³/atom
share that is metallic: 1.00
r²SCAN+rVV10 gap: 0.000 eV
density of states at the Fermi level: 0.113 per eV and atom

Polymorph S172, which is taken as one ordered structure:
volume: 11.97 Å³/atom
share that is metallic: 1.00
r²SCAN+rVV10 gap: 0.000 eV
density of states at the Fermi level: 0.092 per eV and atom

Polymorph S147, which is taken as one ordered structure:
volume: 11.71 Å³/atom
share that is metallic: 1.00
r²SCAN+rVV10 gap: 0.000 eV
density of states at the Fermi level: 0.095 per eV and atom

Polymorph S170, which is taken as one ordered structure:
volume: 11.82 Å³/atom
share that is metallic: 1.00
r²SCAN+rVV10 gap: 0.000 eV
density of states at the Fermi level: 0.124 per eV and atom

The average density of states at the Fermi level of polymorph F2 at 300 K, as each ordering's share times its value:
F2-1: 0.9732 × 0.108 = 0.1049
F2-6: 0.0265 × 0.105 = 0.0028
The sum is 0.1077 over shares of 0.9997, which gives 0.108 per eV and atom.

The average r²SCAN+rVV10 gap of polymorph F2 at 900 K, as each ordering's share times its value:
F2-1: 0.7255 × 0.000 = 0.0000
F2-6: 0.2181 × 0.000 = 0.0000
F2-9: 0.0341 × 0.117 = 0.0040
F2-8: 0.0224 × 0.000 = 0.0000
The sum is 0.0040 over shares of 1.0000, which gives 0.004 eV.

The mean density of states of polymorph F3 at 300 K, per eV and atom, every 0.2 eV from -8 eV, with each ordering's valence top or Fermi level at 0:
0.64 0.53 0.28 0.14 0.06 0.08 0.10 0.13 0.13 0.11 0.09 0.11 0.13 0.15 0.13 0.18 0.18 0.14 0.11 0.12 0.08 0.09 0.15 0.10 0.11 0.15 0.11 0.08 0.10 0.10 0.07 0.07 0.07 0.09 0.13 0.15 0.13 0.12 0.17 0.14 0.12 0.17 0.17 0.13 0.16 0.20 0.25 0.27 0.22 0.27 0.27 0.30 0.30 0.35 0.40 0.43 0.48 0.49 0.44 0.46 0.40 0.38 0.37 0.35 0.34 0.34 0.34 0.34 0.37 0.33 0.28 0.27 0.30

The mean density of states of polymorph F3 at 900 K, per eV and atom, every 0.2 eV from -8 eV, with each ordering's valence top or Fermi level at 0:
0.64 0.53 0.28 0.14 0.06 0.08 0.10 0.13 0.13 0.11 0.09 0.11 0.13 0.15 0.13 0.18 0.18 0.14 0.11 0.12 0.08 0.09 0.15 0.10 0.11 0.15 0.11 0.08 0.10 0.10 0.07 0.07 0.07 0.09 0.13 0.15 0.13 0.12 0.17 0.14 0.12 0.17 0.17 0.13 0.16 0.20 0.25 0.27 0.22 0.27 0.27 0.30 0.30 0.35 0.40 0.43 0.48 0.49 0.44 0.46 0.40 0.38 0.37 0.35 0.34 0.34 0.34 0.34 0.37 0.33 0.28 0.27 0.30

The mean density of states of polymorph F2 at 300 K, per eV and atom, every 0.2 eV from -8 eV, with each ordering's valence top or Fermi level at 0:
0.13 0.15 0.18 0.21 0.27 0.30 0.36 0.40 0.28 0.20 0.12 0.16 0.34 0.39 0.26 0.41 0.50 0.29 0.18 0.07 0.06 0.11 0.09 0.08 0.06 0.02 0.04 0.05 0.06 0.06 0.09 0.08 0.12 0.13 0.10 0.09 0.09 0.06 0.06 0.09 0.09 0.19 0.19 0.18 0.22 0.19 0.19 0.31 0.34 0.26 0.27 0.20 0.29 0.27 0.30 0.28 0.30 0.37 0.37 0.36 0.28 0.31 0.31 0.35 0.36 0.31 0.29 0.32 0.34 0.36 0.32 0.25 0.25 0.24 0.23 0.28 0.27 0.26

The mean density of states of polymorph F2 at 900 K, per eV and atom, every 0.2 eV from -8 eV, with each ordering's valence top or Fermi level at 0:
0.12 0.14 0.18 0.21 0.28 0.31 0.35 0.38 0.28 0.19 0.14 0.17 0.33 0.37 0.28 0.40 0.48 0.29 0.19 0.11 0.06 0.09 0.08 0.07 0.06 0.03 0.04 0.05 0.07 0.07 0.08 0.07 0.11 0.12 0.11 0.10 0.10 0.08 0.07 0.08 0.10 0.18 0.17 0.18 0.22 0.21 0.22 0.29 0.30 0.24 0.27 0.24 0.29 0.28 0.30 0.30 0.30 0.35 0.36 0.36 0.29 0.31 0.31 0.34 0.34 0.31 0.29 0.32 0.34 0.37 0.32 0.25 0.25 0.24 0.23 0.27 0.27 0.26

The mean density of states of polymorph F1 at 300 K, per eV and atom, every 0.2 eV from -8 eV, with each ordering's valence top or Fermi level at 0:
0.12 0.16 0.16 0.20 0.26 0.29 0.35 0.39 0.31 0.23 0.13 0.17 0.31 0.38 0.26 0.37 0.49 0.30 0.20 0.11 0.06 0.10 0.09 0.08 0.06 0.02 0.04 0.05 0.06 0.06 0.09 0.08 0.12 0.13 0.11 0.09 0.09 0.06 0.07 0.09 0.09 0.18 0.19 0.19 0.22 0.20 0.20 0.30 0.32 0.27 0.28 0.21 0.29 0.27 0.30 0.30 0.29 0.31 0.32 0.37 0.31 0.29 0.30 0.33 0.33 0.34 0.31 0.33 0.33 0.33 0.30 0.29 0.27 0.24 0.23 0.26

The mean density of states of polymorph F1 at 900 K, per eV and atom, every 0.2 eV from -8 eV, with each ordering's valence top or Fermi level at 0:
0.12 0.17 0.15 0.21 0.27 0.29 0.36 0.37 0.30 0.22 0.14 0.20 0.31 0.36 0.27 0.38 0.45 0.30 0.21 0.12 0.08 0.09 0.08 0.07 0.06 0.03 0.04 0.05 0.07 0.06 0.09 0.08 0.11 0.13 0.11 0.09 0.10 0.07 0.08 0.08 0.09 0.17 0.20 0.20 0.22 0.21 0.21 0.28 0.28 0.28 0.29 0.23 0.28 0.28 0.31 0.30 0.28 0.29 0.31 0.38 0.33 0.30 0.30 0.33 0.33 0.33 0.32 0.34 0.32 0.32 0.30 0.28 0.28 0.25 0.24 0.26

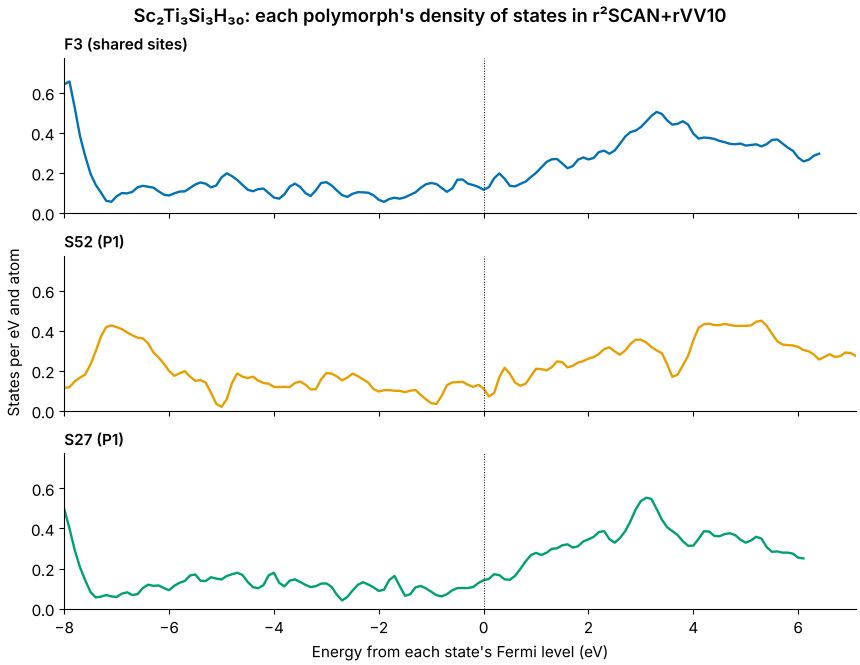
The density of states of F3, S52 and S27, the lowest 3 polymorphs in the potential at 300 K that have DFT. Each state's Fermi level is put at 0, and each is smeared by 0.1 eV.
